# Bound pairs of defects: Rb9Ca5Sn4H27, polymorph S10

The nominal charges in Rb9Ca5Sn4H27 are Rb +1, Ca +2, Sn +2 and H -1.

Defects of opposite charge attract, and two antisites that undo each other can sit side by side. So the cheapest neutral exchanges or pairs of vacancies were put in one cell and relaxed, the first on its chosen site and the second on the nearest site of its kind. A vacancy near its own interstitial wasn't tried. Such a pair may heal, but where it doesn't it can be much cheaper than the two apart. Such a cell is neutral, but its dipole still meets its images. That is taken away as for two point charges, of the size that the two have when apart, in the static permittivity, and half of it joins the error bar, taken at their nominal charges if those are larger.

The supercell of 90 atoms, the settings of VASP's r²SCAN+rVV10, the formation energy and the crystal's chemical potentials are those of the native point defects. There the perfect cell's energy was −718.9860 eV, and HSE06's band edges gave E_v = −0.553 eV and a gap of 2.31 eV. The host has a rearranged form that is 0.26 eV lower in this supercell. Any relaxed cell here may have gained up to that, which the error bars leave out.

## The Ca-on-Sn antisite with the Sn-on-Ca antisite

The two sites are 6.79 Å apart in the perfect crystal. VASP printed this energy after each step of the relaxation, in eV, and then these last iterations.

```
   1 F= -.71370452E+03 E0= -.71370452E+03  d E =-.436122E-13
   1 F= -.71467145E+03 E0= -.71467145E+03  d E =-.714671E+03
   2 F= -.71516263E+03 E0= -.71516263E+03  d E =-.715163E+03
   3 F= -.71543462E+03 E0= -.71543462E+03  d E =-.715435E+03
   4 F= -.71551064E+03 E0= -.71551064E+03  d E =-.715511E+03
   5 F= -.71566853E+03 E0= -.71566853E+03  d E =-.715669E+03
   6 F= -.71576819E+03 E0= -.71576819E+03  d E =-.715768E+03
   7 F= -.71585355E+03 E0= -.71585355E+03  d E =-.715854E+03
   8 F= -.71592363E+03 E0= -.71592363E+03  d E =-.715924E+03
   9 F= -.71596724E+03 E0= -.71596724E+03  d E =-.715967E+03
  10 F= -.71598115E+03 E0= -.71598115E+03  d E =-.715981E+03
  11 F= -.71595855E+03 E0= -.71595855E+03  d E =-.715959E+03
  12 F= -.71605085E+03 E0= -.71605085E+03  d E =-.716051E+03
  13 F= -.71607709E+03 E0= -.71607709E+03  d E =-.716077E+03
  14 F= -.71607406E+03 E0= -.71607406E+03  d E =-.716074E+03
  15 F= -.71611140E+03 E0= -.71611140E+03  d E =-.716111E+03
  16 F= -.71612738E+03 E0= -.71612738E+03  d E =-.716127E+03
  17 F= -.71615319E+03 E0= -.71615319E+03  d E =-.716153E+03
  18 F= -.71618440E+03 E0= -.71618440E+03  d E =-.716184E+03
  19 F= -.71623211E+03 E0= -.71623211E+03  d E =-.716232E+03
  20 F= -.71628430E+03 E0= -.71628430E+03  d E =-.716284E+03
  21 F= -.71635981E+03 E0= -.71635981E+03  d E =-.716360E+03
  22 F= -.71637440E+03 E0= -.71637440E+03  d E =-.716374E+03
  23 F= -.71658199E+03 E0= -.71658199E+03  d E =-.716582E+03
  24 F= -.71666781E+03 E0= -.71666781E+03  d E =-.716668E+03
  25 F= -.71660358E+03 E0= -.71660358E+03  d E =-.716604E+03
  26 F= -.71683324E+03 E0= -.71683324E+03  d E =-.716833E+03
  27 F= -.71687076E+03 E0= -.71687076E+03  d E =-.716871E+03
  28 F= -.71693296E+03 E0= -.71693296E+03  d E =-.716933E+03
  29 F= -.71696001E+03 E0= -.71696001E+03  d E =-.716960E+03
  30 F= -.71699830E+03 E0= -.71699830E+03  d E =-.716998E+03
  31 F= -.71701286E+03 E0= -.71701286E+03  d E =-.717013E+03
  32 F= -.71704774E+03 E0= -.71704774E+03  d E =-.717048E+03
  33 F= -.71705258E+03 E0= -.71705258E+03  d E =-.717053E+03
  34 F= -.71708518E+03 E0= -.71708518E+03  d E =-.717085E+03
  35 F= -.71709176E+03 E0= -.71709176E+03  d E =-.717092E+03
  36 F= -.71710833E+03 E0= -.71710833E+03  d E =-.717108E+03
  37 F= -.71710188E+03 E0= -.71710188E+03  d E =-.717102E+03
  38 F= -.71712251E+03 E0= -.71712251E+03  d E =-.717123E+03
  39 F= -.71710928E+03 E0= -.71710928E+03  d E =-.717109E+03
  40 F= -.71712951E+03 E0= -.71712951E+03  d E =-.717130E+03
  41 F= -.71711499E+03 E0= -.71711499E+03  d E =-.717115E+03
  42 F= -.71713380E+03 E0= -.71713380E+03  d E =-.717134E+03
  43 F= -.71712987E+03 E0= -.71712987E+03  d E =-.717130E+03
  44 F= -.71713640E+03 E0= -.71713640E+03  d E =-.717136E+03
  45 F= -.71713527E+03 E0= -.71713527E+03  d E =-.717135E+03
  46 F= -.71713805E+03 E0= -.71713805E+03  d E =-.717138E+03
   1 F= -.71713746E+03 E0= -.71713746E+03  d E =-.255756E-59

       N       E                     dE             d eps       ncg     rms          rms(c)
DAV:   1    -0.717250579242E+03   -0.71725E+03   -0.39350E+00   432   0.504E+00    0.176E+00
DAV:   2    -0.717158143360E+03    0.92436E-01   -0.31222E-01   464   0.161E+00    0.104E+00
DAV:   3    -0.717136192295E+03    0.21951E-01   -0.17509E-01   456   0.118E+00    0.396E-01
DAV:   4    -0.717137594887E+03   -0.14026E-02   -0.27808E-02   448   0.464E-01    0.216E-01
DAV:   5    -0.717137449815E+03    0.14507E-03   -0.27796E-03   440   0.193E-01    0.629E-02
DAV:   6    -0.717137464448E+03   -0.14633E-04   -0.97206E-04   360   0.924E-02
   1 F= -.71713746E+03 E0= -.71713746E+03  d E =-.255756E-59

  free  energy   TOTEN  =      -717.13746445 eV
  energy  without entropy=     -717.13746445  energy(sigma->0) =     -717.13746445
```

With the other k-point the same atoms gave this.

```
   1 F= -.71707930E+03 E0= -.71707930E+03  d E =-.269620E-14
```

Among the native defects, the two relaxed states gave these values.

| State | E_defect − E_perfect (eV) | Far atoms' constant (V) | E_corr (eV) | E_f against the pure elements, at E_F = 0 (eV) |
|---|---|---|---|---|
| Ca-on-Sn antisite at 0 | 16.536 | 0.000 | 0.000 | −1.05 |
| Sn-on-Ca antisite at 0 | −15.713 | 0.000 | 0.000 | 1.87 |

The pair's cell lies −717.1375 − (−718.9860) = 1.849 eV from the perfect one, and its largest force ended at 0.060 eV/Å. The relaxation and the second sampling of k took 45 min of wall time on 16 CPU cores. Far apart the two are cheapest at charges 0 and 0, where they cost (16.536) + (0.000) + (−15.713) + (0.000) = 0.822 eV, counting each one's difference and its correction. Their binding energy is 0.822 − (1.849) = −1.03 ± 0.02 eV, where a positive value means that they attract. The error bar covers the k-points, the corrections and the three relaxations, and leaves out strain between images and the functional. An exchange adds and removes nothing, so the pair costs 1.85 eV under any conditions.

## The H vacancy with the Rb vacancy

The two sites are 2.75 Å apart in the perfect crystal. VASP printed this energy after each step of the relaxation, in eV, and then these last iterations.

```
   1 F= -.70044679E+03 E0= -.70044679E+03  d E =-.410787E-12
   1 F= -.70038740E+03 E0= -.70038740E+03  d E =-.700387E+03
   2 F= -.70074413E+03 E0= -.70074413E+03  d E =-.700744E+03
   3 F= -.70094271E+03 E0= -.70094271E+03  d E =-.700943E+03
   4 F= -.70089960E+03 E0= -.70089960E+03  d E =-.700900E+03
   5 F= -.70102539E+03 E0= -.70102539E+03  d E =-.701025E+03
   6 F= -.70101042E+03 E0= -.70101042E+03  d E =-.701010E+03
   7 F= -.70105144E+03 E0= -.70105144E+03  d E =-.701051E+03
   8 F= -.70103438E+03 E0= -.70103438E+03  d E =-.701034E+03
   9 F= -.70106541E+03 E0= -.70106541E+03  d E =-.701065E+03
  10 F= -.70105447E+03 E0= -.70105447E+03  d E =-.701054E+03
  11 F= -.70107453E+03 E0= -.70107453E+03  d E =-.701075E+03
  12 F= -.70106285E+03 E0= -.70106285E+03  d E =-.701063E+03
  13 F= -.70108054E+03 E0= -.70108054E+03  d E =-.701081E+03
  14 F= -.70107141E+03 E0= -.70107141E+03  d E =-.701071E+03
  15 F= -.70108486E+03 E0= -.70108486E+03  d E =-.701085E+03
  16 F= -.70108153E+03 E0= -.70108153E+03  d E =-.701082E+03
  17 F= -.70108879E+03 E0= -.70108879E+03  d E =-.701089E+03
  18 F= -.70108796E+03 E0= -.70108796E+03  d E =-.701088E+03
  19 F= -.70109213E+03 E0= -.70109213E+03  d E =-.701092E+03
  20 F= -.70109164E+03 E0= -.70109164E+03  d E =-.701092E+03
  21 F= -.70109463E+03 E0= -.70109463E+03  d E =-.701095E+03
  22 F= -.70109401E+03 E0= -.70109401E+03  d E =-.701094E+03
  23 F= -.70109616E+03 E0= -.70109616E+03  d E =-.701096E+03
   1 F= -.70109502E+03 E0= -.70109502E+03  d E =-.702409E-27

       N       E                     dE             d eps       ncg     rms          rms(c)
DAV:   1    -0.701213997792E+03   -0.70121E+03   -0.47933E+00   456   0.569E+00    0.204E+00
DAV:   2    -0.701118876498E+03    0.95121E-01   -0.35821E-01   428   0.197E+00    0.128E+00
DAV:   3    -0.701093821774E+03    0.25055E-01   -0.23803E-01   480   0.160E+00    0.538E-01
DAV:   4    -0.701095236505E+03   -0.14147E-02   -0.42667E-02   432   0.618E-01    0.288E-01
DAV:   5    -0.701095086987E+03    0.14952E-03   -0.26574E-03   472   0.176E-01    0.694E-02
DAV:   6    -0.701095023142E+03    0.63846E-04   -0.10995E-03   360   0.104E-01
   1 F= -.70109502E+03 E0= -.70109502E+03  d E =-.702409E-27

  free  energy   TOTEN  =      -701.09502314 eV
  energy  without entropy=     -701.09502314  energy(sigma->0) =     -701.09502314
```

With the other k-point the same atoms gave this.

```
   1 F= -.70116225E+03 E0= -.70116225E+03  d E =-.485609E-11
```

Among the native defects, the two relaxed states gave these values.

| State | E_defect − E_perfect (eV) | Far atoms' constant (V) | E_corr (eV) | E_f against the pure elements, at E_F = 0 (eV) |
|---|---|---|---|---|
| H vacancy at +1 | 2.622 | −0.012 | 0.180 | −1.15 |
| Rb vacancy at −1 | 15.400 | 0.013 | 0.181 | 2.50 |

The pair's cell lies −701.0950 − (−718.9860) = 17.891 eV from the perfect one, and its largest force ended at 0.084 eV/Å. The relaxation and the second sampling of k took 21 min of wall time on 16 CPU cores. Far apart the two are cheapest at charges +1 and −1, where they cost (2.622) + (0.180) + (15.400) + (0.181) = 18.382 eV, counting each one's difference and its correction. Two such point charges attract by 0.584 eV among their images and by 0.588 eV alone, so −0.004 eV is added to the pair's cell. Their binding energy is 18.382 − (17.887) = 0.50 ± 0.07 eV, where a positive value means that they attract. The error bar covers the k-points, the corrections and the three relaxations, and leaves out strain between images and the functional. With the removed atoms returned to their reservoirs, the pair costs 0.42 eV when fixed by the rival phases.

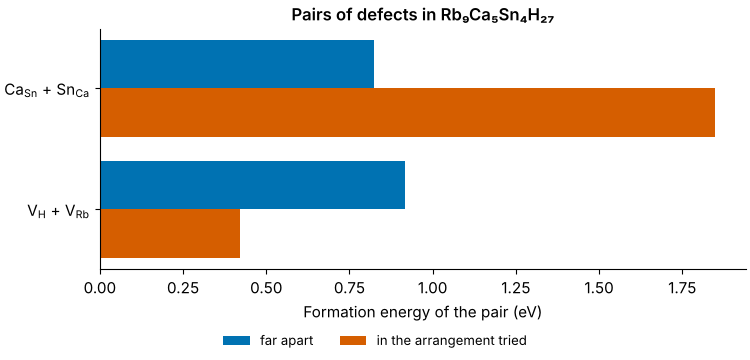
Each neutral pair's formation energy with its two defects far apart, and with the second on the nearest site of its kind to the first one's chosen site, which needn't be the closest pair in the crystal. The difference is their binding energy. A subscript is the site.

One arrangement of each pair was tried: the first defect on its chosen site, and the second on the nearest to that, which needn't be its own best. Another may bind more strongly.
